# The orderings of BaMgZnCd2O5 on framework F3

The nominal charges in BaMgZnCd2O5 are Ba +2, Mg +2, Zn +2, Cd +2 and O -2. This lists ways in which its elements can be arranged on one framework, each relaxed, atoms and cell together. These energies come from a learned interatomic potential, not from DFT, and are for static structures at zero pressure.

Framework F3 was taken from state S130. In its cell of 60 atoms, Mg, Zn and Cd share sites, which gives 2498640144 arrangements. With the shared sites taken as alike it has space group Cmmm, and 8 symmetry operations map the cell on itself. 1632 distinct ones were relaxed. A lattice cluster expansion proposed most of them, by importance sampling, but every energy is the potential's own.

The mean cell, in Å and degrees: a 5.714, b 5.712, c 26.317, α 86.2, β 93.8, γ 103.5
Its other atoms, in fractional coordinates:
Ba 0.426 0.768 0.290
Ba 0.479 0.217 0.498
Ba 0.530 0.664 0.708
Ba 0.926 0.268 0.290
Ba 0.979 0.716 0.498
Ba 0.031 0.163 0.708
O 0.143 0.049 0.164
O 0.425 0.268 0.288
O 0.363 0.331 0.041
O 0.653 0.037 0.206
O 0.372 0.823 0.081
O 0.479 0.717 0.498
O 0.754 0.935 0.623
O 0.697 0.995 0.374
O 0.253 0.944 0.583
O 0.207 0.985 0.413
O 0.316 0.884 0.833
O 0.594 0.104 0.960
O 0.532 0.164 0.709
O 0.584 0.612 0.916
O 0.797 0.891 0.791
O 0.643 0.551 0.164
O 0.925 0.768 0.289
O 0.862 0.831 0.040
O 0.155 0.541 0.207
O 0.874 0.320 0.081
O 0.979 0.217 0.498
O 0.265 0.435 0.623
O 0.197 0.500 0.374
O 0.745 0.447 0.582
O 0.706 0.491 0.413
O 0.808 0.380 0.834
O 0.090 0.599 0.959
O 0.031 0.663 0.709
O 0.080 0.111 0.918
O 0.307 0.394 0.791
The shared sites:
1 0.126 0.068 0.083
2 0.395 0.799 0.161
3 0.615 0.080 0.039
4 0.406 0.287 0.208
5 0.459 0.736 0.419
6 0.445 0.249 0.367
7 0.498 0.697 0.577
8 0.512 0.184 0.629
9 0.551 0.144 0.789
10 0.564 0.631 0.837
11 0.333 0.862 0.915
12 0.344 0.351 0.960
13 0.625 0.570 0.083
14 0.894 0.300 0.161
15 0.114 0.580 0.039
16 0.906 0.788 0.209
17 0.958 0.236 0.419
18 0.946 0.749 0.367
19 0.999 0.196 0.577
20 0.011 0.683 0.629
21 0.051 0.643 0.789
22 0.063 0.131 0.837
23 0.831 0.360 0.915
24 0.843 0.848 0.960

Each line gives the elements on the shared sites in that order, the space group before relaxing if it isn't P1, the number of arrangements that symmetry makes the same as this one, the relaxed volume in Å³/atom, and the energy in meV per atom above the lowest state of BaMgZnCd2O5 that the search found. These are the 100 lowest of the 1632, in no order.

Mg Cd Mg Cd Cd Cd Cd Cd Mg Mg Mg Zn Mg Cd Zn Cd Cd Cd Cd Cd Zn Zn Zn Zn, ×8, 13.87, +2.2
Mg Mg Zn Zn Cd Cd Cd Cd Cd Cd Mg Zn Zn Zn Mg Zn Cd Cd Cd Cd Cd Cd Mg Mg, ×8, 13.86, +1.3
Mg Cd Mg Cd Cd Cd Cd Cd Zn Mg Mg Mg Zn Cd Mg Cd Cd Cd Cd Cd Zn Zn Zn Zn, ×8, 13.85, +1.5
Zn Zn Zn Zn Cd Cd Cd Cd Cd Cd Mg Mg Zn Mg Mg Mg Cd Cd Cd Cd Cd Cd Zn Mg, ×8, 13.86, +2.1
Mg Zn Mg Mg Cd Cd Cd Cd Cd Cd Zn Mg Zn Mg Zn Zn Cd Cd Cd Cd Cd Cd Mg Zn, ×8, 13.86, +0.9
Zn Cd Zn Cd Cd Cd Cd Cd Mg Mg Mg Zn Mg Cd Mg Cd Cd Cd Cd Cd Zn Zn Zn Mg, ×8, 13.86, +1.6
Zn Mg Mg Zn Cd Cd Cd Cd Cd Cd Mg Zn Mg Zn Mg Zn Cd Cd Cd Cd Cd Cd Zn Mg, ×8, 13.86, +1.1
Zn Cd Zn Cd Cd Cd Cd Cd Zn Zn Mg Mg Mg Cd Mg Cd Cd Cd Cd Cd Mg Zn Mg Zn, ×8, 13.87, +0.2
Zn Zn Mg Mg Cd Cd Cd Cd Cd Cd Zn Mg Mg Mg Zn Zn Cd Cd Cd Cd Cd Cd Mg Zn, ×8, 13.86, +1.0
Mg Zn Mg Mg Cd Cd Cd Cd Cd Cd Mg Zn Mg Zn Zn Zn Cd Cd Cd Cd Cd Cd Mg Zn, Cm, ×4, 13.87, +1.1
Mg Cd Mg Cd Cd Cd Cd Cd Zn Zn Mg Zn Zn Cd Mg Cd Cd Cd Cd Cd Zn Mg Zn Mg, ×8, 13.86, +1.2
Mg Cd Zn Cd Cd Cd Cd Cd Mg Zn Mg Zn Zn Cd Mg Cd Cd Cd Cd Cd Mg Zn Zn Mg, ×8, 13.87, +0.7
Zn Zn Mg Zn Cd Cd Cd Cd Cd Cd Mg Mg Mg Mg Zn Mg Cd Cd Cd Cd Cd Cd Zn Zn, ×8, 13.86, +1.2
Mg Cd Zn Cd Cd Cd Cd Cd Mg Zn Mg Mg Zn Cd Mg Cd Cd Cd Cd Cd Zn Zn Mg Zn, ×8, 13.86, +0.3
Mg Zn Mg Zn Cd Cd Cd Cd Cd Cd Mg Mg Zn Zn Mg Zn Cd Cd Cd Cd Cd Cd Mg Zn, ×8, 13.86, +0.5
Mg Cd Zn Cd Cd Cd Cd Cd Mg Zn Mg Mg Zn Cd Zn Cd Cd Cd Cd Cd Mg Zn Zn Mg, Cm, ×4, 13.87, +1.5
Mg Cd Zn Cd Cd Cd Cd Cd Zn Zn Mg Mg Mg Cd Mg Cd Cd Cd Cd Cd Zn Zn Mg Zn, Cm, ×4, 13.81, +1.2
Mg Zn Mg Zn Cd Cd Cd Cd Cd Cd Mg Mg Zn Zn Mg Mg Cd Cd Cd Cd Cd Cd Zn Zn, ×8, 13.86, +0.1
Zn Cd Mg Cd Cd Cd Cd Cd Mg Mg Zn Mg Mg Cd Mg Cd Cd Cd Cd Cd Zn Zn Zn Zn, ×8, 13.86, +2.0
Zn Zn Mg Mg Cd Cd Cd Cd Cd Cd Mg Mg Zn Zn Mg Mg Cd Cd Cd Cd Cd Cd Zn Zn, ×8, 13.82, +2.3
Zn Zn Mg Mg Cd Cd Cd Cd Cd Cd Zn Mg Mg Zn Mg Mg Cd Cd Cd Cd Cd Cd Zn Zn, ×8, 13.86, +1.6
Zn Zn Mg Zn Cd Cd Cd Cd Cd Cd Mg Mg Mg Zn Mg Mg Cd Cd Cd Cd Cd Cd Zn Zn, ×8, 13.86, +0.1
Zn Zn Mg Mg Cd Cd Cd Cd Cd Cd Mg Zn Mg Mg Zn Zn Cd Cd Cd Cd Cd Cd Zn Mg, ×8, 13.86, +1.3
Zn Zn Zn Mg Cd Cd Cd Cd Cd Cd Zn Mg Mg Zn Mg Mg Cd Cd Cd Cd Cd Cd Mg Zn, ×8, 13.87, +0.7
Zn Cd Mg Cd Cd Cd Cd Cd Zn Zn Zn Zn Mg Cd Mg Cd Cd Cd Cd Cd Mg Mg Mg Zn, ×8, 13.87, +2.3
Mg Cd Mg Cd Cd Cd Cd Cd Mg Mg Mg Mg Zn Cd Zn Cd Cd Cd Cd Cd Zn Zn Zn Zn, ×8, 13.86, +1.1
Mg Cd Mg Cd Cd Cd Cd Cd Mg Zn Zn Zn Zn Cd Mg Cd Cd Cd Cd Cd Zn Mg Mg Zn, ×8, 13.87, +2.2
Zn Cd Mg Cd Cd Cd Cd Cd Zn Zn Mg Mg Zn Cd Mg Cd Cd Cd Cd Cd Zn Mg Zn Mg, Cm, ×4, 13.85, +2.0
Zn Zn Mg Zn Cd Cd Cd Cd Cd Cd Mg Zn Mg Mg Mg Zn Cd Cd Cd Cd Cd Cd Zn Mg, ×8, 13.82, +2.1
Mg Zn Mg Zn Cd Cd Cd Cd Cd Cd Zn Mg Mg Zn Mg Zn Cd Cd Cd Cd Cd Cd Zn Mg, Amm2, ×2, 13.81, +1.7
Mg Zn Zn Zn Cd Cd Cd Cd Cd Cd Zn Mg Mg Zn Mg Mg Cd Cd Cd Cd Cd Cd Zn Mg, Cm, ×4, 13.82, +2.0
Mg Zn Zn Zn Cd Cd Cd Cd Cd Cd Mg Mg Zn Zn Mg Mg Cd Cd Cd Cd Cd Cd Zn Mg, ×8, 13.86, +0.3
Mg Cd Mg Cd Cd Cd Cd Cd Zn Zn Zn Mg Zn Cd Mg Cd Cd Cd Cd Cd Zn Zn Mg Mg, Cm, ×4, 13.81, +0.9
Mg Cd Mg Cd Cd Cd Cd Cd Zn Zn Zn Mg Mg Cd Zn Cd Cd Cd Cd Cd Zn Mg Mg Zn, ×8, 13.82, +2.3
Mg Mg Zn Zn Cd Cd Cd Cd Cd Cd Zn Mg Mg Zn Zn Mg Cd Cd Cd Cd Cd Cd Mg Zn, ×8, 13.87, +2.2
Zn Cd Zn Cd Cd Cd Cd Cd Mg Mg Mg Mg Mg Cd Zn Cd Cd Cd Cd Cd Zn Zn Mg Zn, ×8, 13.87, +2.0
Mg Cd Mg Cd Cd Cd Cd Cd Mg Zn Mg Zn Zn Cd Zn Cd Cd Cd Cd Cd Zn Mg Zn Mg, ×8, 13.86, +0.9
Mg Zn Mg Zn Cd Cd Cd Cd Cd Cd Mg Mg Mg Zn Zn Zn Cd Cd Cd Cd Cd Cd Mg Zn, Cm, ×4, 13.82, +1.1
Mg Cd Zn Cd Cd Cd Cd Cd Mg Zn Mg Zn Mg Cd Mg Cd Cd Cd Cd Cd Zn Zn Mg Zn, Cm, ×4, 13.82, +2.2
Zn Zn Zn Mg Cd Cd Cd Cd Cd Cd Mg Mg Zn Zn Mg Zn Cd Cd Cd Cd Cd Cd Mg Mg, Cm, ×4, 13.87, +1.5
Mg Cd Mg Cd Cd Cd Cd Cd Mg Zn Mg Mg Mg Cd Zn Cd Cd Cd Cd Cd Zn Zn Zn Zn, ×8, 13.87, +0.2
Zn Zn Zn Mg Cd Cd Cd Cd Cd Cd Mg Mg Mg Mg Mg Zn Cd Cd Cd Cd Cd Cd Zn Zn, ×8, 13.86, +1.1
Mg Cd Mg Cd Cd Cd Cd Cd Mg Zn Zn Zn Zn Cd Zn Cd Cd Cd Cd Cd Mg Zn Mg Mg, ×8, 13.87, +0.8
Zn Mg Mg Zn Cd Cd Cd Cd Cd Cd Zn Zn Mg Zn Zn Mg Cd Cd Cd Cd Cd Cd Mg Mg, ×8, 13.86, +1.0
Zn Mg Zn Mg Cd Cd Cd Cd Cd Cd Mg Zn Mg Zn Zn Zn Cd Cd Cd Cd Cd Cd Mg Mg, ×8, 13.86, +2.4
Mg Zn Zn Mg Cd Cd Cd Cd Cd Cd Zn Mg Mg Mg Mg Zn Cd Cd Cd Cd Cd Cd Zn Zn, ×8, 13.86, +2.2
Mg Cd Zn Cd Cd Cd Cd Cd Mg Zn Zn Mg Mg Cd Mg Cd Cd Cd Cd Cd Zn Zn Zn Mg, Cm, ×4, 13.82, +2.0
Mg Mg Mg Zn Cd Cd Cd Cd Cd Cd Mg Zn Mg Zn Zn Zn Cd Cd Cd Cd Cd Cd Zn Mg, ×8, 13.82, +2.2
Mg Zn Mg Zn Cd Cd Cd Cd Cd Cd Zn Zn Mg Zn Mg Mg Cd Cd Cd Cd Cd Cd Zn Mg, Cm, ×4, 13.87, +1.3
Mg Cd Mg Cd Cd Cd Cd Cd Zn Mg Zn Mg Zn Cd Mg Cd Cd Cd Cd Cd Zn Zn Mg Zn, ×8, 13.86, +1.3
Mg Cd Mg Cd Cd Cd Cd Cd Mg Zn Zn Zn Mg Cd Zn Cd Cd Cd Cd Cd Mg Zn Mg Zn, ×8, 13.87, +2.0
Mg Cd Zn Cd Cd Cd Cd Cd Zn Mg Zn Zn Zn Cd Mg Cd Cd Cd Cd Cd Mg Zn Mg Mg, ×8, 13.86, +1.1
Mg Mg Zn Zn Cd Cd Cd Cd Cd Cd Mg Zn Mg Zn Mg Zn Cd Cd Cd Cd Cd Cd Zn Mg, ×8, 13.86, +1.3
Mg Cd Zn Cd Cd Cd Cd Cd Zn Zn Mg Mg Mg Cd Mg Cd Cd Cd Cd Cd Mg Zn Zn Zn, ×8, 13.86, +0.3
Mg Zn Zn Mg Cd Cd Cd Cd Cd Cd Zn Zn Zn Zn Mg Mg Cd Cd Cd Cd Cd Cd Mg Mg, ×8, 13.87, +0.7
Zn Cd Zn Cd Cd Cd Cd Cd Mg Mg Zn Zn Mg Cd Mg Cd Cd Cd Cd Cd Zn Zn Mg Mg, ×8, 13.86, +1.1
Mg Cd Zn Cd Cd Cd Cd Cd Zn Mg Mg Mg Mg Cd Mg Cd Cd Cd Cd Cd Zn Zn Zn Zn, ×8, 13.84, +1.9
Mg Zn Mg Mg Cd Cd Cd Cd Cd Cd Zn Mg Mg Mg Zn Zn Cd Cd Cd Cd Cd Cd Zn Zn, ×8, 13.86, +2.2
Mg Cd Mg Cd Cd Cd Cd Cd Mg Zn Zn Mg Mg Cd Zn Cd Cd Cd Cd Cd Zn Zn Zn Mg, Cm, ×4, 13.87, +1.0
Mg Zn Mg Zn Cd Cd Cd Cd Cd Cd Zn Zn Mg Zn Mg Zn Cd Cd Cd Cd Cd Cd Mg Mg, ×8, 13.81, +1.2
Zn Cd Mg Cd Cd Cd Cd Cd Mg Zn Mg Mg Zn Cd Mg Cd Cd Cd Cd Cd Zn Mg Zn Zn, ×8, 13.86, +1.9
Zn Mg Mg Zn Cd Cd Cd Cd Cd Cd Zn Zn Mg Zn Mg Zn Cd Cd Cd Cd Cd Cd Mg Mg, ×8, 13.86, +1.2
Mg Zn Mg Zn Cd Cd Cd Cd Cd Cd Mg Zn Mg Zn Zn Mg Cd Cd Cd Cd Cd Cd Mg Zn, Cm, ×4, 13.87, +1.1
Mg Cd Zn Cd Cd Cd Cd Cd Mg Zn Mg Mg Mg Cd Mg Cd Cd Cd Cd Cd Zn Zn Zn Zn, ×8, 13.85, +0.8
Zn Cd Mg Cd Cd Cd Cd Cd Mg Zn Mg Zn Mg Cd Mg Cd Cd Cd Cd Cd Zn Zn Zn Mg, ×8, 13.86, +0.3
Mg Zn Mg Mg Cd Cd Cd Cd Cd Cd Mg Mg Zn Zn Mg Zn Cd Cd Cd Cd Cd Cd Zn Zn, ×8, 13.87, 0.0
Zn Cd Zn Cd Cd Cd Cd Cd Mg Mg Mg Mg Mg Cd Mg Cd Cd Cd Cd Cd Zn Zn Zn Zn, ×8, 13.85, +1.6
Zn Cd Mg Cd Cd Cd Cd Cd Zn Mg Mg Mg Zn Cd Zn Cd Cd Cd Cd Cd Mg Zn Zn Mg, ×8, 13.86, +2.2
Mg Cd Mg Cd Cd Cd Cd Cd Zn Zn Mg Mg Zn Cd Mg Cd Cd Cd Cd Cd Zn Zn Mg Zn, ×8, 13.85, +0.6
Mg Mg Zn Zn Cd Cd Cd Cd Cd Cd Zn Mg Mg Zn Mg Zn Cd Cd Cd Cd Cd Cd Mg Zn, ×8, 13.86, +1.5
Mg Cd Zn Cd Cd Cd Cd Cd Mg Zn Zn Zn Mg Cd Mg Cd Cd Cd Cd Cd Zn Mg Zn Mg, ×8, 13.87, +2.3
Mg Zn Zn Mg Cd Cd Cd Cd Cd Cd Mg Mg Mg Zn Zn Zn Cd Cd Cd Cd Cd Cd Zn Mg, ×8, 13.82, +2.2
Zn Mg Zn Mg Cd Cd Cd Cd Cd Cd Mg Mg Zn Zn Mg Zn Cd Cd Cd Cd Cd Cd Mg Zn, ×8, 13.87, +2.1
Zn Mg Mg Zn Cd Cd Cd Cd Cd Cd Zn Mg Zn Zn Mg Mg Cd Cd Cd Cd Cd Cd Mg Zn, ×8, 13.87, +1.9
Zn Mg Mg Mg Cd Cd Cd Cd Cd Cd Zn Mg Mg Zn Mg Zn Cd Cd Cd Cd Cd Cd Zn Zn, ×8, 13.86, +1.9
Mg Zn Mg Zn Cd Cd Cd Cd Cd Cd Mg Mg Zn Zn Zn Zn Cd Cd Cd Cd Cd Cd Mg Mg, ×8, 13.86, +0.7
Mg Cd Mg Cd Cd Cd Cd Cd Mg Zn Mg Zn Zn Cd Mg Cd Cd Cd Cd Cd Zn Zn Zn Mg, ×8, 13.86, +0.3
Zn Zn Mg Mg Cd Cd Cd Cd Cd Cd Mg Mg Mg Zn Mg Zn Cd Cd Cd Cd Cd Cd Zn Zn, ×8, 13.87, 0.0
Mg Zn Zn Zn Cd Cd Cd Cd Cd Cd Zn Mg Zn Zn Mg Mg Cd Cd Cd Cd Cd Cd Mg Mg, ×8, 13.82, +1.3
Zn Zn Mg Zn Cd Cd Cd Cd Cd Cd Zn Mg Mg Zn Mg Zn Cd Cd Cd Cd Cd Cd Mg Mg, Cm, ×4, 13.81, +0.9
Mg Cd Mg Cd Cd Cd Cd Cd Mg Zn Zn Zn Mg Cd Mg Cd Cd Cd Cd Cd Zn Zn Mg Zn, ×8, 13.87, +1.6
Zn Zn Zn Zn Cd Cd Cd Cd Cd Cd Mg Mg Zn Zn Mg Mg Cd Cd Cd Cd Cd Cd Mg Mg, Cm, ×4, 13.87, +1.5
Zn Mg Zn Mg Cd Cd Cd Cd Cd Cd Zn Mg Mg Zn Mg Zn Cd Cd Cd Cd Cd Cd Zn Mg, ×8, 13.86, +1.9
Zn Cd Mg Cd Cd Cd Cd Cd Zn Mg Mg Zn Mg Cd Mg Cd Cd Cd Cd Cd Zn Zn Mg Zn, Cm, ×4, 13.86, +2.3
Mg Zn Mg Zn Cd Cd Cd Cd Cd Cd Mg Mg Zn Zn Zn Mg Cd Cd Cd Cd Cd Cd Mg Zn, ×8, 13.86, +0.4
Zn Mg Zn Zn Cd Cd Cd Cd Cd Cd Mg Mg Mg Zn Mg Zn Cd Cd Cd Cd Cd Cd Zn Mg, ×8, 13.86, +1.2
Mg Zn Zn Zn Cd Cd Cd Cd Cd Cd Mg Zn Mg Mg Mg Zn Cd Cd Cd Cd Cd Cd Zn Mg, ×8, 13.86, +1.4
Mg Cd Zn Cd Cd Cd Cd Cd Zn Zn Mg Mg Zn Cd Mg Cd Cd Cd Cd Cd Zn Mg Zn Mg, ×8, 13.86, +1.1
Zn Cd Mg Cd Cd Cd Cd Cd Mg Zn Zn Mg Mg Cd Mg Cd Cd Cd Cd Cd Zn Zn Zn Mg, ×8, 13.82, +1.7
Zn Zn Mg Mg Cd Cd Cd Cd Cd Cd Zn Mg Mg Mg Mg Zn Cd Cd Cd Cd Cd Cd Zn Zn, ×8, 13.86, +2.1
Mg Cd Mg Cd Cd Cd Cd Cd Mg Zn Mg Mg Zn Cd Zn Cd Cd Cd Cd Cd Zn Zn Mg Zn, ×8, 13.86, +0.2
Zn Mg Mg Zn Cd Cd Cd Cd Cd Cd Mg Zn Mg Zn Zn Mg Cd Cd Cd Cd Cd Cd Zn Mg, ×8, 13.87, +0.9
Mg Zn Mg Zn Cd Cd Cd Cd Cd Cd Mg Zn Zn Zn Mg Mg Cd Cd Cd Cd Cd Cd Mg Zn, ×8, 13.87, +1.0
Zn Cd Mg Cd Cd Cd Cd Cd Zn Zn Mg Mg Mg Cd Zn Cd Cd Cd Cd Cd Mg Zn Mg Zn, ×8, 13.85, +0.9
Mg Zn Mg Zn Cd Cd Cd Cd Cd Cd Zn Zn Mg Zn Mg Mg Cd Cd Cd Cd Cd Cd Mg Zn, ×8, 13.87, +1.2
Zn Zn Zn Mg Cd Cd Cd Cd Cd Cd Mg Mg Mg Mg Zn Zn Cd Cd Cd Cd Cd Cd Zn Mg, ×8, 13.86, +2.3
Zn Cd Mg Cd Cd Cd Cd Cd Zn Zn Mg Mg Zn Cd Mg Cd Cd Cd Cd Cd Mg Zn Zn Mg, ×8, 13.81, +1.6
Zn Mg Mg Mg Cd Cd Cd Cd Cd Cd Mg Zn Mg Zn Mg Zn Cd Cd Cd Cd Cd Cd Zn Zn, ×8, 13.87, +1.8
Mg Cd Mg Cd Cd Cd Cd Cd Zn Mg Mg Zn Zn Cd Zn Cd Cd Cd Cd Cd Mg Zn Zn Mg, ×8, 13.85, +1.7
Mg Mg Mg Zn Cd Cd Cd Cd Cd Cd Mg Zn Zn Zn Zn Zn Cd Cd Cd Cd Cd Cd Mg Mg, ×8, 13.82, +2.2

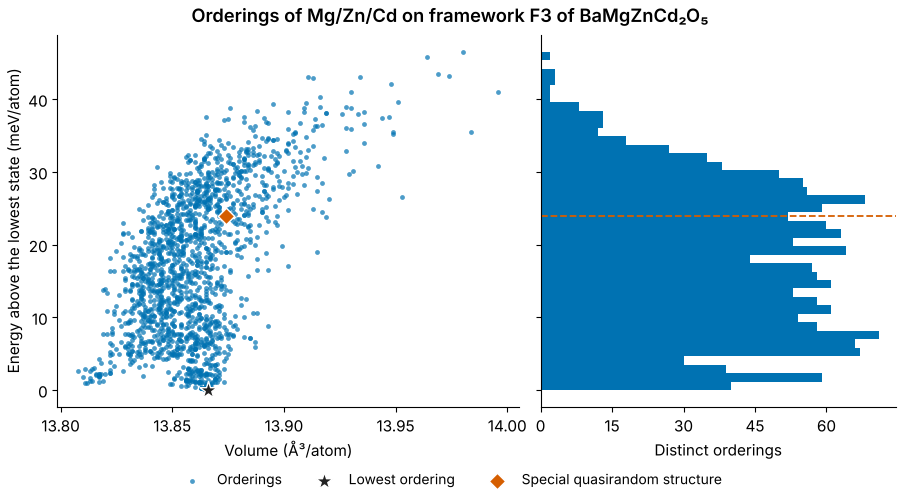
A sample of 1,632 orderings of Mg/Zn/Cd in the 60-atom cell of framework F3, weighted towards low energies, lies from 0.0 to +46.6 meV/atom once relaxed. The special quasirandom structure lies at +24.0.
